# Inelastic neutron scattering: TbPrHf2F14, polymorph S42

The nominal charges in TbPrHf2F14 are Tb +3, Pr +3, Hf +4 and F -1.

The phonons here are calculated in the learned interatomic potential that was used for the structure search.

A neutron that creates a phonon loses that phonon's energy, so the scattering at each momentum transfer Q maps the spectrum. For one mode of angular frequency ω and eigenvector e, the strength is |Σ b·exp(−Q·U·Q/2)·(Q·e)/√m|²·(n + 1)·ħ/(2ω). Σ runs over the primitive cell's N atoms, b is the natural element's coherent scattering length in pymatgen's table, U the atom's mean square displacement, m its mass and n the mode's occupation. The dynamical matrix is taken at Q with the atoms' positions in its phases, so e already holds the phase factor through which the atoms interfere. S(Q, E) is the sum of the strengths in an energy bin, averaged over the directions of Q, and divided by N and by the bin's width. Modes under 0.1 THz are left out.

## Polymorph S42

The phonons are the learned potential's, from a supercell of 2664 atoms. In each of 40 shells of Q, 0.25 1/Å thick, 100 vectors were drawn at random. The table gives S(Q, E) in thousandths of fm² per meV and atom, averaged over ranges of Q in 1/Å. Empty rows are skipped. Below the optical modes the scattering comes from few of the vectors, and is the least sure. Warming fills the low modes, but its thermal factor also weakens every one-phonon line, so the warm spectrum can lie under the cold one at high energies.

| Energy (meV) | 20 K, Q 0 to 2 | 20 K, Q 2 to 4 | 20 K, Q 4 to 6 | 20 K, Q 6 to 8 | 20 K, Q 8 to 10 | 300 K, Q 2 to 10 |
| --- | --- | --- | --- | --- | --- | --- |
| 0.0 to 2.0 | 0.8 | 7.4 | 21.3 | 41.4 | 50.8 | 200.5 |
| 2.0 to 4.1 | 1.2 | 17.9 | 40.0 | 71.4 | 106.5 | 262.0 |
| 4.1 to 6.1 | 1.5 | 27.3 | 55.1 | 117.9 | 170.8 | 291.5 |
| 6.1 to 8.1 | 1.6 | 26.9 | 55.9 | 106.7 | 161.8 | 209.4 |
| 8.1 to 10.2 | 1.8 | 31.2 | 71.6 | 130.3 | 179.5 | 201.7 |
| 10.2 to 12.2 | 1.7 | 32.2 | 71.6 | 130.6 | 183.8 | 172.5 |
| 12.2 to 14.2 | 2.0 | 36.7 | 85.7 | 153.3 | 219.6 | 173.2 |
| 14.2 to 16.3 | 1.8 | 31.6 | 76.7 | 133.6 | 189.2 | 134.9 |
| 16.3 to 18.3 | 1.5 | 26.9 | 64.0 | 107.3 | 156.7 | 101.1 |
| 18.3 to 20.3 | 1.9 | 29.4 | 68.9 | 117.8 | 168.5 | 101.7 |
| 20.3 to 22.4 | 1.7 | 22.2 | 58.5 | 96.8 | 141.1 | 79.1 |
| 22.4 to 24.4 | 1.5 | 19.6 | 46.9 | 85.2 | 123.8 | 65.1 |
| 24.4 to 26.4 | 1.3 | 16.7 | 41.5 | 73.8 | 103.7 | 52.9 |
| 26.4 to 28.5 | 1.9 | 20.8 | 51.8 | 90.5 | 125.6 | 61.1 |
| 28.5 to 30.5 | 2.3 | 18.8 | 52.6 | 89.1 | 130.0 | 58.7 |
| 30.5 to 32.5 | 2.0 | 14.5 | 38.7 | 70.3 | 94.0 | 43.2 |
| 32.5 to 34.6 | 2.3 | 15.8 | 37.4 | 68.5 | 103.3 | 43.5 |
| 34.6 to 36.6 | 2.6 | 14.4 | 37.3 | 64.4 | 95.3 | 39.6 |
| 36.6 to 38.6 | 2.8 | 12.7 | 31.2 | 55.5 | 84.3 | 33.7 |
| 38.6 to 40.7 | 1.7 | 8.0 | 20.6 | 37.6 | 52.9 | 21.5 |
| 40.7 to 42.7 | 3.1 | 12.8 | 32.5 | 59.9 | 82.3 | 33.6 |
| 42.7 to 44.7 | 2.7 | 11.2 | 28.2 | 49.9 | 73.7 | 28.5 |
| 44.7 to 46.8 | 0.5 | 2.1 | 5.4 | 10.3 | 14.6 | 5.5 |
| 46.8 to 48.8 | 0.8 | 5.5 | 14.6 | 26.8 | 37.1 | 15.1 |
| 48.8 to 50.8 | 1.3 | 7.0 | 18.4 | 32.9 | 47.4 | 18.9 |
| 50.8 to 52.9 | 1.8 | 8.4 | 23.3 | 42.4 | 58.2 | 23.8 |
| 52.9 to 54.9 | 1.9 | 10.0 | 28.5 | 48.7 | 71.6 | 28.2 |
| 54.9 to 56.9 | 1.2 | 5.8 | 17.1 | 28.0 | 42.5 | 16.9 |
| 56.9 to 59.0 | 1.3 | 7.2 | 19.3 | 33.5 | 50.0 | 19.5 |
| 59.0 to 61.0 | 0.5 | 4.3 | 11.3 | 19.4 | 30.5 | 11.5 |
| 61.0 to 63.0 | 0.1 | 1.2 | 2.9 | 5.5 | 8.6 | 3.2 |
| 63.0 to 65.1 | 0.0 | 0.2 | 0.6 | 0.8 | 1.1 | 0.4 |
| 65.1 to 67.1 | 0.3 | 1.3 | 4.1 | 6.5 | 12.0 | 4.0 |
| 67.1 to 69.1 | 0.6 | 2.8 | 6.5 | 11.3 | 17.5 | 6.5 |
| 69.1 to 71.2 | 0.7 | 3.0 | 7.7 | 13.7 | 20.8 | 7.6 |
| 71.2 to 73.2 | 0.2 | 0.7 | 1.8 | 2.9 | 4.8 | 1.7 |
| 75.2 to 77.3 | 1.9 | 5.5 | 16.1 | 28.7 | 42.6 | 15.5 |
| 77.3 to 79.3 | 0.4 | 1.1 | 3.0 | 6.0 | 8.0 | 3.0 |

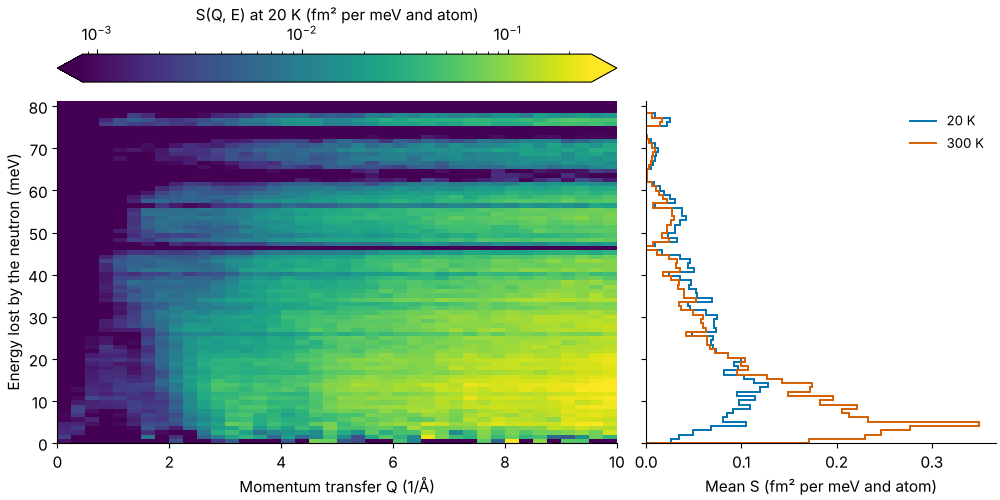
The coherent one-phonon scattering by a powder of S42 at 20 K (left, on a logarithmic scale), and its mean over Q from 2 to 10 1/Å at two temperatures (right). The speckle comes from sampling 100 vectors in each shell of Q.

These are the peaks of the mean spectrum at 20 K. A peak is a bin, 1.02 meV wide, that stands over three combined standard errors above the dip between it and any higher one. The search starts after the first bin that lies wholly above 0.1 THz, and at most the ten highest are listed.

| Energy (meV) | THz | S (fm² per meV and atom) | Standard error of S over ten batches of directions |
| --- | --- | --- | --- |
| 4.6 | 1.11 | 0.1050 | ±0.0054 |
| 8.6 | 2.09 | 0.1088 | ±0.0025 |
| 10.7 | 2.58 | 0.1141 | ±0.0014 |
| 13.7 | 3.32 | 0.1279 | ±0.0015 |
| 19.8 | 4.79 | 0.0996 | ±0.0010 |
| 30.0 | 7.25 | 0.0739 | ±0.0009 |
| 34.1 | 8.24 | 0.0686 | ±0.0016 |
| 41.2 | 9.96 | 0.0499 | ±0.0011 |
| 48.3 | 11.68 | 0.0326 | ±0.0007 |
| 53.4 | 12.91 | 0.0416 | ±0.0004 |

## Limits

As a test, six supercells were drawn from the harmonic phonons' own distribution of displacements, with zero-point motion. This is the rms force that the harmonic constants miss in them, as a share of the whole, at the first of 100, 300 and 600 K where it passes 40%. The test's supercell is smaller than the phonons', and has harmonic constants of its own. A large share need not shift an element's mean frequency much.

| T (K) | All atoms of S42 | F | Pr | Tb | Hf |
| --- | --- | --- | --- | --- | --- |
| 600 | 35% | 35% | 40% | 38% | 33% |

The bars cover the sampling alone. Incoherent scattering, absorption, scattering by several phonons and the modes' widths are left out, as is which Q and E an instrument can reach. For Pr in S42 40% of the rms force isn't harmonic at 600 K, so that element's motion is rough from there. No separate long-range electric term is added to the phonons, so the splitting of longitudinal from transverse optical modes is missing at Γ and rough near it.
